# Fermi surface and conduction: TiMn2Se4O2, polymorph S24

The bands are VASP's, in r²SCAN, with a Hubbard U where the polymorph has one.

The nominal charges in TiMn2Se4O2 are Ti +4, Mn +4, Se -2 and O -2.

## Fermi surface and conduction of TiMn2Se4O2 (S24)

The values are those of state S24, which stands for the polymorph.

The cell, in Å, is the one relaxed in r²SCAN+rVV10, with 18 atoms. Tensors are in its Cartesian frame.

```
    3.6983    -0.0005     0.0518
    0.0015     7.1103    -0.0861
    1.0770     1.8078    13.8278
```

The density was found in r²SCAN+U, in VASP, with plane waves to 500 eV on a 9×5×3 mesh. 4 atoms start with a moment (opposed, as in the lowest of the calculated orders), and on the density's mesh the cell ends with 0.19 μB, with spin ↓ as the majority. The moments are kept fully ordered at every temperature. U − J is 1.9 eV on Mn, as fixed by matching HSE06's moment in this compound. The levels were then calculated on an 18×10×6 mesh, at 544 distinct points, and BoltzTraP2's Fourier series carried them to a 135×75×35 one. All that took 6501 s on 16 CPUs (AMD EPYC). These are the levels of the 8 bands that come nearest to the Fermi level, in eV from VASP's value of it, at the 120 points where one is nearest.

| k | Band 76↑ | Band 77↑ | Band 78↑ | Band 79↑ | Band 76↓ | Band 77↓ | Band 78↓ | Band 79↓ |
| --- | --- | --- | --- | --- | --- | --- | --- | --- |
| (0.278, −0.2, 0.333) | −1.137 | −1.053 | −0.336 | 0.066 | −1.413 | −0.982 | −0.688 | 0.000 |
| (−0.444, 0.3, 0.5) | −1.378 | −1.244 | −0.752 | 0.056 | −1.745 | −1.306 | −0.831 | 0.000 |
| (0.444, −0.3, 0.167) | −1.375 | −1.234 | −0.750 | 0.054 | −1.725 | −1.320 | −0.835 | −0.001 |
| (−0.278, 0.2, 0.5) | −1.155 | −1.053 | −0.336 | 0.070 | −1.436 | −0.969 | −0.689 | 0.001 |
| (0.278, −0.2, 0.167) | −1.132 | −1.055 | −0.336 | 0.068 | −1.404 | −0.985 | −0.686 | 0.003 |
| (0.444, −0.3, 0.333) | −1.372 | −1.241 | −0.750 | 0.056 | −1.735 | −1.314 | −0.833 | −0.003 |
| (−0.444, 0.3, 0) | −1.384 | −1.229 | −0.751 | 0.050 | −1.728 | −1.318 | −0.836 | 0.004 |
| (0.111, −0.3, 0.167) | −1.043 | −0.677 | 0.127 | 0.614 | −0.985 | −0.839 | 0.004 | 0.186 |
| (0.111, −0.3, 0.333) | −1.021 | −0.684 | 0.124 | 0.606 | −0.954 | −0.856 | 0.004 | 0.187 |
| (−0.278, 0.2, 0.333) | −1.168 | −1.055 | −0.336 | 0.075 | −1.447 | −0.959 | −0.690 | 0.005 |
| (−0.444, 0.3, 0.333) | −1.388 | −1.238 | −0.753 | 0.052 | −1.748 | −1.304 | −0.832 | 0.005 |
| (−0.111, 0.3, 0.5) | −1.005 | −0.686 | 0.120 | 0.604 | −0.961 | −0.853 | 0.005 | 0.189 |
| (−0.111, 0.3, 0) | −1.044 | −0.672 | 0.127 | 0.623 | −1.018 | −0.827 | 0.006 | 0.187 |
| (−0.278, 0.2, 0) | −1.142 | −1.060 | −0.335 | 0.073 | −1.417 | −0.975 | −0.687 | 0.007 |
| (−0.444, 0.3, 0.167) | −1.391 | −1.231 | −0.752 | 0.049 | −1.740 | −1.309 | −0.834 | 0.007 |
| (−0.111, 0.3, 0.167) | −1.028 | −0.674 | 0.123 | 0.624 | −1.027 | −0.825 | 0.007 | 0.190 |
| (−0.444, −0.3, 0.167) | −1.402 | −1.206 | −0.759 | 0.052 | −1.735 | −1.352 | −0.818 | 0.007 |
| (−0.111, 0.3, 0.333) | −1.010 | −0.681 | 0.120 | 0.614 | −1.000 | −0.835 | 0.007 | 0.191 |
| (−0.444, −0.3, 0.333) | −1.399 | −1.198 | −0.760 | 0.052 | −1.751 | −1.344 | −0.817 | 0.007 |
| (−0.278, 0.2, 0.167) | −1.161 | −1.059 | −0.335 | 0.077 | −1.438 | −0.962 | −0.689 | 0.008 |
| (−0.167, −0.2, 0.167) | −1.050 | −0.834 | 0.060 | 0.377 | −1.162 | −0.858 | −0.166 | 0.009 |
| (0.167, 0.2, 0) | −1.047 | −0.825 | 0.064 | 0.378 | −1.156 | −0.857 | −0.165 | 0.011 |
| (−0.167, 0.2, 0.167) | −1.002 | −0.827 | 0.047 | 0.373 | −1.170 | −0.788 | −0.172 | −0.011 |
| (−0.167, −0.2, 0.333) | −1.021 | −0.837 | 0.060 | 0.375 | −1.144 | −0.843 | −0.168 | 0.011 |
| (−0.167, 0.2, 0) | −1.024 | −0.817 | 0.048 | 0.373 | −1.171 | −0.793 | −0.173 | −0.012 |
| (−0.167, 0.2, 0.333) | −0.992 | −0.834 | 0.042 | 0.371 | −1.161 | −0.791 | −0.171 | −0.012 |
| (0.444, 0.3, 0.5) | −1.390 | −1.200 | −0.762 | 0.053 | −1.751 | −1.335 | −0.815 | 0.012 |
| (0.444, 0.3, 0) | −1.396 | −1.216 | −0.760 | 0.053 | −1.719 | −1.353 | −0.817 | 0.013 |
| (0.167, 0.2, 0.167) | −1.021 | −0.819 | 0.067 | 0.377 | −1.129 | −0.840 | −0.167 | 0.015 |
| (0.167, −0.2, 0.167) | −1.039 | −0.813 | 0.045 | 0.371 | −1.160 | −0.801 | −0.173 | −0.015 |
| (0.167, 0.2, 0.5) | −0.999 | −0.830 | 0.063 | 0.374 | −1.126 | −0.827 | −0.169 | 0.015 |
| (−0.167, 0.2, 0.5) | −1.002 | −0.830 | 0.039 | 0.369 | −1.150 | −0.799 | −0.172 | −0.015 |
| (0.167, −0.2, 0.333) | −1.028 | −0.820 | 0.040 | 0.369 | −1.148 | −0.804 | −0.173 | −0.016 |
| (0.111, 0.5, 0.5) | −1.087 | −0.705 | 0.016 | 0.595 | −1.122 | −0.858 | −0.049 | 0.153 |
| (0.167, 0.2, 0.333) | −1.001 | −0.822 | 0.067 | 0.375 | −1.117 | −0.825 | −0.169 | 0.017 |
| (−0.111, 0.5, 0.333) | −1.086 | −0.707 | 0.017 | 0.601 | −1.151 | −0.853 | −0.047 | 0.151 |
| (0.444, 0.3, 0.167) | −1.389 | −1.216 | −0.762 | 0.055 | −1.720 | −1.345 | −0.815 | 0.018 |
| (0.444, 0.3, 0.333) | −1.386 | −1.208 | −0.763 | 0.055 | −1.735 | −1.336 | −0.814 | 0.018 |
| (0.222, 0.2, 0.167) | −1.128 | −0.959 | −0.019 | 0.035 | −1.339 | −0.991 | −0.403 | −0.039 |
| (0.222, 0.2, 0) | −1.133 | −0.976 | −0.020 | 0.032 | −1.349 | −1.009 | −0.403 | −0.043 |
| (0.111, 0.5, 0.333) | −1.092 | −0.704 | 0.020 | 0.598 | −1.127 | −0.856 | −0.051 | 0.150 |
| (−0.111, −0.4, 0.333) | −1.070 | −0.695 | 0.048 | 0.609 | −1.097 | −0.859 | −0.020 | 0.151 |
| (−0.111, −0.4, 0.167) | −1.078 | −0.699 | 0.053 | 0.617 | −1.126 | −0.853 | −0.021 | 0.147 |
| (0.111, 0.4, 0.5) | −1.071 | −0.691 | 0.048 | 0.605 | −1.078 | −0.860 | −0.021 | 0.153 |
| (0.389, 0.3, 0.167) | −1.332 | −1.152 | −0.774 | −0.022 | −1.702 | −1.282 | −0.818 | −0.057 |
| (−0.111, 0.5, 0.167) | −1.089 | −0.708 | 0.022 | 0.610 | −1.181 | −0.847 | −0.047 | 0.148 |
| (0.389, 0.3, 0.333) | −1.335 | −1.137 | −0.774 | −0.022 | −1.718 | −1.271 | −0.817 | −0.055 |
| (0.111, 0.4, 0) | −1.087 | −0.698 | 0.057 | 0.621 | −1.137 | −0.851 | −0.023 | 0.145 |
| (0.222, 0.2, 0.333) | −1.116 | −0.949 | −0.023 | 0.038 | −1.342 | −0.970 | −0.406 | −0.037 |
| (0.111, 0.4, 0.333) | −1.081 | −0.690 | 0.052 | 0.609 | −1.090 | −0.856 | −0.023 | 0.152 |
| (0.222, −0.2, 0.333) | −1.133 | −0.958 | −0.040 | 0.023 | −1.331 | −0.931 | −0.432 | −0.080 |
| (0.111, 0.3, 0) | −1.051 | −0.679 | 0.136 | 0.630 | −1.001 | −0.854 | 0.024 | 0.172 |
| (0.111, 0.3, 0.167) | −1.041 | −0.674 | 0.137 | 0.628 | −0.986 | −0.852 | 0.024 | 0.175 |
| (0.111, 0.4, 0.167) | −1.088 | −0.694 | 0.056 | 0.617 | −1.120 | −0.852 | −0.024 | 0.148 |
| (0.222, −0.2, 0.167) | −1.144 | −0.956 | −0.035 | 0.024 | −1.330 | −0.929 | −0.431 | −0.078 |
| (0.111, 0.3, 0.333) | −1.022 | −0.672 | 0.134 | 0.621 | −0.957 | −0.857 | 0.024 | 0.177 |
| (0.389, 0.3, 0) | −1.338 | −1.155 | −0.772 | −0.025 | −1.710 | −1.288 | −0.820 | −0.063 |
| (0.111, 0.5, 0.167) | −1.096 | −0.706 | 0.025 | 0.607 | −1.157 | −0.849 | −0.052 | 0.147 |
| (−0.111, −0.3, 0.167) | −1.041 | −0.681 | 0.133 | 0.626 | −0.988 | −0.859 | 0.025 | 0.172 |
| (−0.222, −0.2, 0.167) | −1.120 | −0.985 | −0.025 | 0.031 | −1.361 | −1.005 | −0.405 | −0.046 |
| (0.389, −0.3, 0.333) | −1.300 | −1.212 | −0.750 | −0.025 | −1.709 | −1.215 | −0.858 | −0.086 |
| (−0.111, −0.3, 0.333) | −1.020 | −0.678 | 0.130 | 0.619 | −0.960 | −0.865 | 0.025 | 0.175 |
| (0.111, 0.3, 0.5) | −1.010 | −0.674 | 0.131 | 0.616 | −0.944 | −0.865 | 0.025 | 0.177 |
| (−0.389, 0.3, 0.5) | −1.314 | −1.210 | −0.751 | −0.025 | −1.725 | −1.207 | −0.858 | −0.083 |
| (0.111, 0.5, 0) | −1.094 | −0.707 | 0.026 | 0.613 | −1.183 | −0.845 | −0.050 | 0.145 |
| (−0.222, 0.2, 0.5) | −1.120 | −0.970 | −0.041 | 0.026 | −1.342 | −0.920 | −0.432 | −0.078 |
| (0.389, 0.3, 0.5) | −1.346 | −1.125 | −0.772 | −0.026 | −1.741 | −1.267 | −0.819 | −0.060 |
| (−0.222, 0.2, 0) | −1.139 | −0.965 | −0.032 | 0.028 | −1.338 | −0.917 | −0.431 | −0.074 |
| (−0.389, 0.3, 0.333) | −1.330 | −1.199 | −0.751 | −0.028 | −1.734 | −1.205 | −0.859 | −0.078 |
| (0.222, 0.2, 0.5) | −1.110 | −0.955 | −0.028 | 0.037 | −1.355 | −0.968 | −0.409 | −0.039 |
| (0.389, −0.3, 0.167) | −1.301 | −1.202 | −0.751 | −0.029 | −1.702 | −1.221 | −0.860 | −0.083 |
| (−0.389, −0.3, 0.167) | −1.351 | −1.142 | −0.770 | −0.029 | −1.735 | −1.284 | −0.821 | −0.068 |
| (−0.389, −0.3, 0.333) | −1.355 | −1.127 | −0.770 | −0.029 | −1.750 | −1.274 | −0.821 | −0.067 |
| (−0.222, −0.2, 0.333) | −1.110 | −0.973 | −0.029 | 0.034 | −1.365 | −0.984 | −0.408 | −0.044 |
| (−0.222, 0.2, 0.167) | −1.126 | −0.977 | −0.033 | 0.030 | −1.347 | −0.907 | −0.431 | −0.073 |
| (−0.222, 0.2, 0.333) | −1.118 | −0.979 | −0.037 | 0.030 | −1.349 | −0.909 | −0.431 | −0.075 |
| (−0.389, 0.3, 0) | −1.315 | −1.192 | −0.751 | −0.031 | −1.714 | −1.217 | −0.861 | −0.078 |
| (−0.389, 0.3, 0.167) | −1.330 | −1.190 | −0.752 | −0.031 | −1.730 | −1.210 | −0.860 | −0.076 |
| (0.5, −0.3, 0.333) | −1.408 | −1.241 | −0.743 | 0.084 | −1.748 | −1.358 | −0.816 | 0.031 |
| (0.222, 0.3, 0.5) | −1.214 | −0.959 | −0.243 | −0.031 | −1.425 | −1.034 | −0.425 | −0.277 |
| (0.5, −0.3, 0.167) | −1.413 | −1.240 | −0.742 | 0.083 | −1.734 | −1.365 | −0.818 | 0.032 |
| (−0.278, −0.2, 0.167) | −1.147 | −1.044 | −0.343 | 0.079 | −1.441 | −1.080 | −0.626 | 0.032 |
| (0.222, 0.3, 0.333) | −1.222 | −0.954 | −0.239 | −0.032 | −1.403 | −1.042 | −0.420 | −0.279 |
| (0.222, 0.1, 0.5) | −1.018 | −0.956 | 0.032 | 0.225 | −1.166 | −0.890 | −0.425 | 0.173 |
| (−0.222, 0.1, 0.5) | −1.042 | −0.961 | 0.032 | 0.214 | −1.145 | −0.865 | −0.442 | 0.148 |
| (−0.222, 0.1, 0.333) | −1.047 | −0.969 | 0.033 | 0.219 | −1.155 | −0.852 | −0.441 | 0.148 |
| (−0.222, −0.3, 0.333) | −1.217 | −0.969 | −0.245 | −0.033 | −1.445 | −1.047 | −0.430 | −0.280 |
| (0.222, −0.1, 0.333) | −1.037 | −0.953 | 0.033 | 0.213 | −1.133 | −0.870 | −0.442 | 0.147 |
| (−0.222, −0.1, 0.333) | −1.014 | −0.982 | 0.033 | 0.223 | −1.154 | −0.907 | −0.422 | 0.171 |
| (0.222, 0.1, 0.333) | −1.022 | −0.943 | 0.034 | 0.230 | −1.166 | −0.883 | −0.425 | 0.174 |
| (−0.111, 0.4, 0.333) | −1.068 | −0.697 | 0.043 | 0.603 | −1.118 | −0.850 | −0.034 | 0.165 |
| (−0.278, −0.2, 0.333) | −1.162 | −1.017 | −0.343 | 0.078 | −1.456 | −1.061 | −0.629 | 0.034 |
| (−0.222, 0.1, 0.167) | −1.044 | −0.971 | 0.035 | 0.223 | −1.154 | −0.844 | −0.441 | 0.149 |
| (0.222, 0.3, 0.167) | −1.236 | −0.961 | −0.237 | −0.035 | −1.399 | −1.065 | −0.420 | −0.284 |
| (−0.111, 0.4, 0.167) | −1.077 | −0.693 | 0.047 | 0.613 | −1.148 | −0.841 | −0.035 | 0.163 |
| (0.222, −0.1, 0.167) | −1.036 | −0.953 | 0.035 | 0.217 | −1.133 | −0.861 | −0.442 | 0.147 |
| (−0.222, −0.1, 0.167) | −1.023 | −0.989 | 0.035 | 0.224 | −1.142 | −0.919 | −0.419 | 0.170 |
| (0.5, 0.3, 0.5) | −1.406 | −1.244 | −0.745 | 0.084 | −1.754 | −1.349 | −0.814 | 0.035 |
| (−0.222, 0.1, 0) | −1.038 | −0.963 | 0.036 | 0.222 | −1.143 | −0.848 | −0.441 | 0.148 |
| (0.278, 0.2, 0) | −1.143 | −1.047 | −0.343 | 0.084 | −1.429 | −1.090 | −0.622 | 0.036 |
| (0.222, 0.1, 0.167) | −1.031 | −0.949 | 0.036 | 0.231 | −1.157 | −0.893 | −0.421 | 0.173 |
| (−0.222, 0.3, 0.167) | −1.213 | −0.969 | −0.260 | −0.036 | −1.449 | −0.988 | −0.455 | −0.299 |
| (−0.222, −0.3, 0.167) | −1.228 | −0.975 | −0.243 | −0.036 | −1.448 | −1.068 | −0.430 | −0.284 |
| (−0.222, 0.3, 0.333) | −1.194 | −0.975 | −0.265 | −0.036 | −1.441 | −0.985 | −0.454 | −0.300 |
| (−0.111, 0.4, 0.5) | −1.063 | −0.699 | 0.042 | 0.595 | −1.081 | −0.859 | −0.036 | 0.165 |
| (0.222, 0.1, 0) | −1.036 | −0.968 | 0.037 | 0.228 | −1.145 | −0.911 | −0.418 | 0.171 |
| (0.222, 0.3, 0) | −1.240 | −0.971 | −0.239 | −0.037 | −1.422 | −1.078 | −0.425 | −0.286 |
| (0.5, 0.3, 0) | −1.416 | −1.242 | −0.743 | 0.082 | −1.727 | −1.364 | −0.818 | 0.037 |
| (−0.222, 0.3, 0) | −1.234 | −0.960 | −0.261 | −0.037 | −1.421 | −0.999 | −0.457 | −0.301 |
| (−0.111, 0.4, 0) | −1.084 | −0.692 | 0.051 | 0.614 | −1.141 | −0.841 | −0.037 | 0.160 |
| (−0.222, 0.3, 0.5) | −1.193 | −0.971 | −0.271 | −0.037 | −1.409 | −0.992 | −0.457 | −0.303 |
| (0.278, 0.2, 0.5) | −1.165 | −1.000 | −0.343 | 0.082 | −1.460 | −1.051 | −0.630 | 0.038 |
| (0.111, −0.4, 0.167) | −1.080 | −0.695 | 0.050 | 0.607 | −1.107 | −0.849 | −0.039 | 0.159 |
| (0.222, −0.3, 0.167) | −1.234 | −0.956 | −0.267 | −0.039 | −1.387 | −1.006 | −0.460 | −0.304 |
| (0.111, −0.4, 0.333) | −1.070 | −0.698 | 0.046 | 0.598 | −1.077 | −0.858 | −0.039 | 0.162 |
| (0.222, −0.3, 0.333) | −1.211 | −0.962 | −0.272 | −0.039 | −1.384 | −1.002 | −0.460 | −0.305 |
| (0.278, 0.2, 0.167) | −1.153 | −1.023 | −0.342 | 0.088 | −1.433 | −1.080 | −0.622 | 0.041 |
| (0.5, 0.3, 0.333) | −1.410 | −1.245 | −0.746 | 0.083 | −1.747 | −1.348 | −0.814 | 0.041 |
| (0.5, 0.3, 0.167) | −1.415 | −1.244 | −0.744 | 0.081 | −1.735 | −1.355 | −0.816 | 0.042 |
| (0.278, 0.2, 0.333) | −1.160 | −1.002 | −0.342 | 0.086 | −1.449 | −1.060 | −0.626 | 0.042 |

For the density VASP printed:

```
       N       E                     dE             d eps       ncg     rms          rms(c)
DAV:   1     0.328996699562E+04    0.32900E+04   -0.65452E+04 32360   0.169E+03
DAV:   2     0.478971396956E+03   -0.28110E+04   -0.26989E+04 46458   0.108E+03
DAV:   3    -0.187763240152E+03   -0.66673E+03   -0.61795E+03 54504   0.619E+02
DAV:   4    -0.306986998503E+03   -0.11922E+03   -0.11288E+03 55488   0.347E+02
DAV:   5    -0.329511135964E+03   -0.22524E+02   -0.21780E+02 55488   0.156E+02
DAV:   6    -0.335165766129E+03   -0.56546E+01   -0.54823E+01 55488   0.847E+01    0.412E+01
DAV:   7    -0.259041055024E+03    0.76125E+02   -0.10576E+02 49984   0.140E+02    0.198E+01
DAV:   8    -0.256158468030E+03    0.28826E+01   -0.33231E+01 55480   0.560E+01    0.104E+01
DAV:   9    -0.256815879836E+03   -0.65741E+00   -0.12377E+01 55488   0.351E+01    0.602E+00
DAV:  10    -0.257187412392E+03   -0.37153E+00   -0.37855E+00 52024   0.208E+01    0.376E+00
DAV:  11    -0.257328514420E+03   -0.14110E+00   -0.16557E+00 53160   0.107E+01    0.217E+00
DAV:  12    -0.257369304708E+03   -0.40790E-01   -0.53083E-01 54792   0.933E+00    0.111E+00
DAV:  13    -0.257388626814E+03   -0.19322E-01   -0.16196E-01 54080   0.435E+00    0.606E-01
DAV:  14    -0.257393333437E+03   -0.47066E-02   -0.44404E-02 55312   0.213E+00    0.355E-01
DAV:  15    -0.257396838433E+03   -0.35050E-02   -0.22380E-02 54944   0.139E+00    0.167E-01
DAV:  16    -0.257397339160E+03   -0.50073E-03   -0.77562E-03 51304   0.107E+00    0.923E-02
DAV:  17    -0.257397455001E+03   -0.11584E-03   -0.27975E-03 47176   0.476E-01    0.429E-02
DAV:  18    -0.257397522021E+03   -0.67020E-04   -0.11146E-03 38664   0.300E-01    0.217E-02
DAV:  19    -0.257397575879E+03   -0.53858E-04   -0.46257E-04 30960   0.197E-01    0.117E-02
DAV:  20    -0.257397595758E+03   -0.19879E-04   -0.21155E-04 28160   0.146E-01    0.719E-03
DAV:  21    -0.257397603182E+03   -0.74234E-05   -0.10160E-04 26544   0.121E-01    0.416E-03
DAV:  22    -0.257397608084E+03   -0.49019E-05   -0.55201E-05 26184   0.890E-02    0.367E-03
DAV:  23    -0.257397610724E+03   -0.26404E-05   -0.32138E-05 26112   0.832E-02
   1 F= -.25739761E+03 E0= -.25738930E+03  d E =-.166283E-01  mag=    -0.1902
```

### The Fermi surface

Counting the electrons on the fine mesh at 300 K puts the Fermi level −23 meV from VASP's. The sheets are:

| Band | Share of the zone filled | States per eV and cell | Speed (10⁶ m/s) | Width (eV) |
| --- | --- | --- | --- | --- |
| 78↑ | 0.643 | 0.505 | 0.42 | 1.53 |
| 79↑ | 0.250 | 0.563 | 0.53 | 1.27 |
| 78↓ | 0.756 | 0.459 | 0.40 | 1.27 |
| 79↓ | 0.352 | 0.714 | 0.49 | 1.27 |

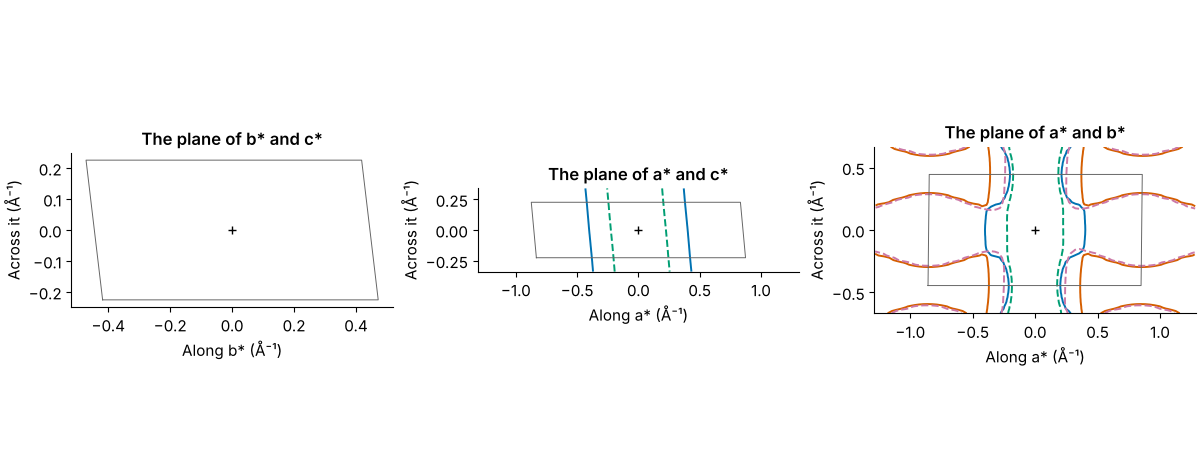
The Fermi surface of TiMn2Se4O2 (S24), cut by three planes through Γ, which the cross marks. The grey outline is one cell of the reciprocal lattice, whose a*, b* and c* lie along the Cartesian directions (1.00, 0.00, −0.08), (0.00, 0.99, −0.13) and (−0.01, 0.01, 1.00). No sheet crosses a plane that is empty. Colours tell the bands apart. Dashed lines are those of spin ↓, which ended as the majority.

### Conduction

With one time τ between collisions, σ/τ = e² ∑ vv (−∂f/∂E) over a unit volume. At 300 K, in 10¹⁹ S/(m s), it is:

```
   11.220     0.108     0.157
    0.108    10.302    -0.123
    0.157    -0.123     0.007
```

Each principal value gives a plasma energy ħ√(σ/τε₀). With one free path λ instead, σ/λ is the same sum with each term over its speed. In 10¹⁴ S/m² it is:

```
    2.500     0.020     0.035
    0.020     2.028    -0.024
    0.035    -0.024     0.002
```

4 bands cross the Fermi level, with 0.12 states per eV and atom and a root mean square speed of 0.47×10⁶ m/s. The unscreened plasma energies along the principal axes are 0.040, 2.2 and 2.3 eV. The product of the resistivity and the free path is 66×10⁻¹⁶ Ω m², the inverse of the mean σ/λ, which is for grains side by side.

| T (K) | Fermi level (meV) | States per eV and atom | σ/τ (S/(m s)) | σ/τ on the coarser mesh | S (μV/K) | S on the coarser mesh |
| --- | --- | --- | --- | --- | --- | --- |
| 300 | −23 | 0.125 | 7.18×10¹⁹ | 6.99×10¹⁹ | −2.3 | −3.3 |
| 600 | −26 | 0.127 | 7.08×10¹⁹ | 6.87×10¹⁹ | −5.0 | −6.0 |
| 900 | −29 | 0.132 | 6.90×10¹⁹ | 6.69×10¹⁹ | −7.3 | −7.7 |

### Limits

The crystal conducts over twenty times worse along (−0.01, 0.01, 1.00) than across it, so band transport hardly applies that way. A mesh twice as coarse, on the same density, changes the mean σ/τ by 3%, and a Fourier series smooths the places where bands cross. Spin–orbit coupling is left out. The open shells' filling and moments are those in which this run settled, from one start. A lower state could change these values by far more than their error bars. The time between collisions wasn't calculated, since that needs the coupling to phonons, so no resistivity is predicted. One time for all carriers often gives a metal's Seebeck coefficient the wrong sign.
